# The statistical mechanics of Sr6Eu3Mn2CoCl24

The nominal charges in Sr6Eu3Mn2CoCl24 are Sr +2, Eu +2, Mn +2, Co +2 and Cl -1. This works out the orderings within each of its polymorphs, which polymorph is lowest at each temperature, and whether it would split into other compounds. These energies come from a learned interatomic potential, not from DFT, and are for static structures at zero pressure. Heights are in meV per atom above the lowest state that the search found. A structure is given by its space group, its conventional cell in Å and degrees, and one atom of each site, with its Wyckoff position and fractional coordinates. Wave vectors and meshes refer to the primitive cell that was calculated, which isn't always the one printed. An atom's neighbours are those within 1.2 times the distance of its nearest, with each distance scaled by the two atoms' covalent radii, and any within the sum of those radii.

## Exchanges

The energy in eV to exchange two atoms and relax, from the cheapest to the dearest exchange tried:
In S1, in a cell of 36 atoms: Mn with Co, 0.26 to 0.27; Mn with Sr, 0.09 to 0.46; Mn with Eu, 0.04 to 0.54; Co with Sr, 0.46 to 1.22; Co with Eu, 0.44 to 1.18; Sr with Eu, 0.00 to 0.06.
In S52, in a cell of 36 atoms: Mn with Co, 0.05; Mn with Sr, 0.05 to 1.11; Mn with Eu, 0.44 to 1.03; Co with Sr, 0.56 to 1.13; Co with Eu, 0.55 to 1.11; Sr with Eu, 0.00 to 0.04.
In S680, in a cell of 36 atoms: Mn with Co, 0.00; Mn with Sr, 0.35 to 0.71; Mn with Eu, 0.36 to 0.69; Co with Sr, 0.42 to 0.79; Co with Eu, 0.65; Sr with Eu, 0.01.
In S2138, in a cell of 36 atoms: Mn with Co, 0.01 to 0.08; Mn with Sr, -0.19 to 0.41; Mn with Eu, 0.27 to 0.61; Co with Sr, -0.36 to 0.73; Co with Eu, 0.30 to 0.51; Sr with Eu, -0.05 to 0.00.

## Framework F1

Framework F1 was taken from state S1. In its cell of 36 atoms, Mn, Co, Sr and Eu share sites, which gives 55440 arrangements. With the shared sites taken as alike it has space group C2, and 2 symmetry operations map the cell on itself. 3361 distinct ones were relaxed. A lattice cluster expansion proposed most of them, by importance sampling, but every energy is the potential's own. In 40 the atoms left the framework as they relaxed.

At 300 K, kT = 0.02585 eV. For F1, the 10 largest terms g exp(−ΔE/kT), with ΔE in eV for the cell of 36 atoms above its lowest ordering, and g the number of arrangements that an ordering stands for:
32.29 × exp(−0.0201/0.02585) = 14.83
8.055 × exp(−0.0024/0.02585) = 7.338
35.47 × exp(−0.0432/0.02585) = 6.67
14.33 × exp(−0.0206/0.02585) = 6.451
13.06 × exp(−0.0214/0.02585) = 5.709
34.34 × exp(−0.0472/0.02585) = 5.526
10.27 × exp(−0.0204/0.02585) = 4.655
10.73 × exp(−0.0245/0.02585) = 4.157
13.32 × exp(−0.0319/0.02585) = 3.884
15.34 × exp(−0.0374/0.02585) = 3.61
The other 3351 orderings add 310.8.
Z = 373.6, so F = −kT ln Z = -0.1531 eV for the cell, or -4.25 meV/atom. The mean ΔE is 0.0498 eV, so S = ln Z + ⟨ΔE⟩/kT = 5.923 + 1.925 = 7.848 k for the cell, against ln 55440 = 10.923 k for a random arrangement.

At 900 K, kT = 0.07756 eV. For F1, the 10 largest terms g exp(−ΔE/kT), with ΔE in eV for the cell of 36 atoms above its lowest ordering, and g the number of arrangements that an ordering stands for:
32.29 × exp(−0.0201/0.07756) = 24.91
35.47 × exp(−0.0432/0.07756) = 20.32
71.48 × exp(−0.1008/0.07756) = 19.5
34.34 × exp(−0.0472/0.07756) = 18.68
52.11 × exp(−0.0826/0.07756) = 17.97
49.4 × exp(−0.0821/0.07756) = 17.14
63.02 × exp(−0.1049/0.07756) = 16.29
48.84 × exp(−0.0905/0.07756) = 15.2
38.93 × exp(−0.0736/0.07756) = 15.07
58.69 × exp(−0.1063/0.07756) = 14.91
The other 3351 orderings add 2386.
Z = 2566, so F = −kT ln Z = -0.6088 eV for the cell, or -16.91 meV/atom. The mean ΔE is 0.1190 eV, so S = ln Z + ⟨ΔE⟩/kT = 7.850 + 1.534 = 9.385 k for the cell, against ln 55440 = 10.923 k for a random arrangement.

For F1 against temperature: the mean energy and the free energy of the arrangements (meV/atom above the lowest state, without vibrations), their entropy and heat capacity (k per atom), the lowest ordering's share, and the Warren–Cowley parameters of nearest shared sites (Mn-Co, Mn-Sr, Mn-Eu, Co-Sr, Co-Eu, Sr-Eu), which are negative where unlike neighbours are commoner than by chance. Where the atoms' sizes differ much, that shell can miss the longer bonds, and since the parameters are normalised by the overall composition they can then pass their usual bounds. An ordering's symmetry copies count as arrangements here. A random arrangement's entropy is 0.303 k per atom.
100 K: E +0.4, F -0.9, S 0.151, C 0.072, lowest 3.9%, α -1.99 0.49 -0.32 0.61 -0.23 0.14; 43% rests on samples worth 9 independent ones
200 K: E +0.9, F -2.5, S 0.196, C 0.058, lowest 1.2%, α -1.84 0.35 -0.15 0.48 -0.06 -0.03; 59% rests on samples worth 37 independent ones
300 K: E +1.4, F -4.3, S 0.218, C 0.051, lowest 0.5%, α -1.59 0.25 -0.10 0.37 -0.02 -0.07; 66% rests on samples worth 83 independent ones
450 K: E +2.0, F -7.2, S 0.236, C 0.040, lowest 0.2%, α -1.28 0.16 -0.09 0.27 -0.02 -0.09; 73% rests on samples worth 160 independent ones
600 K: E +2.4, F -10.3, S 0.247, C 0.035, lowest 0.1%, α -1.08 0.10 -0.08 0.21 -0.03 -0.10; 77% rests on samples worth 224 independent ones
750 K: E +2.9, F -13.6, S 0.255, C 0.033, lowest 0.1%, α -0.93 0.07 -0.08 0.16 -0.04 -0.10; 80% rests on samples worth 276 independent ones
900 K: E +3.3, F -16.9, S 0.261, C 0.031, lowest 0.1%, α -0.82 0.04 -0.08 0.13 -0.04 -0.10; 81% rests on samples worth 321 independent ones
1050 K: E +3.7, F -20.3, S 0.265, C 0.030, lowest 0.1%, α -0.74 0.02 -0.08 0.10 -0.05 -0.10; 83% rests on samples worth 363 independent ones
1200 K: E +4.1, F -23.8, S 0.269, C 0.029, lowest 0.1%, α -0.68 0.01 -0.08 0.09 -0.05 -0.10; 84% rests on samples worth 401 independent ones
1500 K: E +4.8, F -30.8, S 0.276, C 0.027, lowest under 0.05%, α -0.57 -0.01 -0.08 0.06 -0.06 -0.10; 85% rests on samples worth 471 independent ones
1800 K: E +5.5, F -38.0, S 0.280, C 0.025, lowest under 0.05%, α -0.50 -0.02 -0.08 0.03 -0.06 -0.10; 86% rests on samples worth 532 independent ones

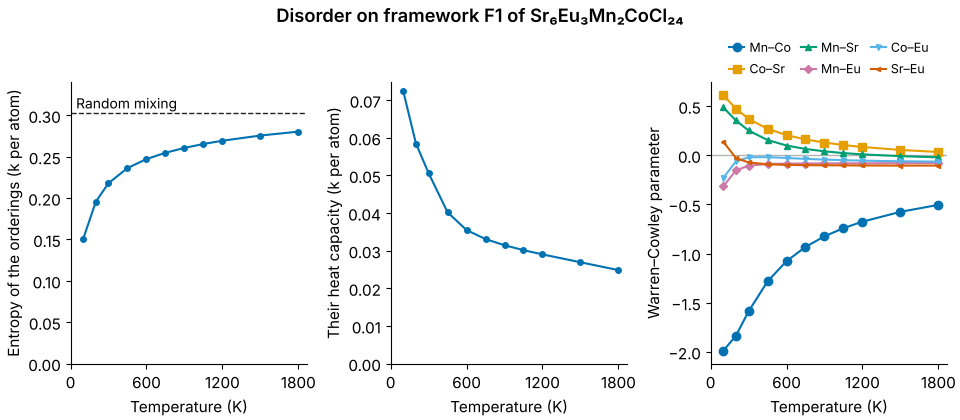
The orderings of framework F1 in equilibrium, without vibrations. Their entropy is 0.218 k per atom at 300 K and 0.261 at 900 K, against 0.303 for random mixing. A negative Warren–Cowley parameter means that unlike neighbours are commoner than by chance.

The lowest ordering of F1:
P1; a 6.854, b 8.476, c 18.143, α 82.7, β 79.1, γ 66.2
Sr 0.981 0.901 0.142
Sr 0.304 0.303 0.056
Sr 0.319 0.544 0.791
Sr 0.657 0.955 0.703
Sr 0.980 0.132 0.879
Sr 0.648 0.718 0.964
Eu 0.690 0.184 0.441
Eu 0.994 0.370 0.618
Eu 0.330 0.783 0.527
Mn 0.074 0.553 0.379
Mn 0.671 0.533 0.203
Co 0.342 0.044 0.291
Cl 0.238 0.999 0.012
Cl 0.399 0.843 0.833
Cl 0.327 0.826 0.233
Cl 0.433 0.563 0.104
Cl 0.575 0.653 0.660
Cl 0.766 0.524 0.479
Cl 0.554 0.433 0.921
Cl 0.741 0.245 0.748
Cl 0.052 0.259 0.351
Cl 0.963 0.245 0.171
Cl 0.917 0.088 0.570
Cl 0.043 0.841 0.413
Cl 0.282 0.457 0.495
Cl 0.478 0.424 0.317
Cl 0.237 0.255 0.746
Cl 0.429 0.059 0.574
Cl 0.529 0.135 0.190
Cl 0.727 0.027 0.008
Cl 0.520 0.951 0.393
Cl 0.884 0.661 0.267
Cl 0.903 0.833 0.835
Cl 0.071 0.671 0.658
Cl 0.898 0.629 0.087
Cl 0.065 0.417 0.924
Sr has 8 Cl at 2.91–3.28 Å; Eu has 8 Cl at 2.90–3.30 Å; Mn has 6 Cl at 2.50–2.68 Å; Co has 4 Cl at 2.27–2.28 Å.
Volume 26.26 Å³/atom. Energy 0.0 meV/atom.

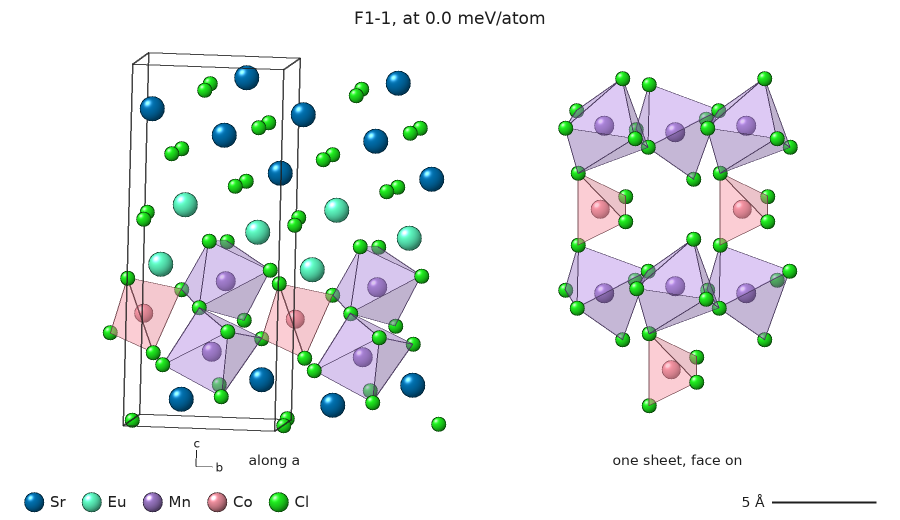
F1-1, at 0.0 meV/atom, seen along a (left) and as one sheet, face on (right), with its conventional cell outlined. Polyhedra are drawn round Mn and Co, and the bonds of Sr and Eu are left out.

The special quasirandom structure of F1, relaxed:
P1; a 6.932, b 8.549, c 17.928, α 91.1, β 100.9, γ 111.0
Sr 0.609 0.658 0.633
Sr 0.132 0.456 0.799
Sr 0.395 0.067 0.707
Sr 0.868 0.869 0.886
Sr 0.935 0.583 0.197
Sr 0.649 0.961 0.289
Eu 0.558 0.250 0.969
Eu 0.371 0.367 0.372
Eu 0.065 0.749 0.455
Mn 0.105 0.160 0.141
Mn 0.891 0.211 0.542
Co 0.400 0.697 0.038
Cl 0.622 0.930 0.993
Cl 0.876 0.898 0.175
Cl 0.491 0.787 0.762
Cl 0.549 0.541 0.898
Cl 0.722 0.627 0.316
Cl 0.700 0.540 0.502
Cl 0.528 0.493 0.085
Cl 0.427 0.203 0.234
Cl 0.784 0.296 0.653
Cl 0.760 0.201 0.845
Cl 0.619 0.143 0.426
Cl 0.431 0.892 0.572
Cl 0.160 0.443 0.497
Cl 0.320 0.370 0.681
Cl 0.978 0.287 0.259
Cl 0.058 0.048 0.396
Cl 0.211 0.129 0.833
Cl 0.183 0.061 0.025
Cl 0.974 0.968 0.586
Cl 0.966 0.718 0.751
Cl 0.324 0.780 0.149
Cl 0.284 0.701 0.339
Cl 0.105 0.632 0.941
Cl 0.960 0.354 0.076
Sr has 6 to 8 Cl at 2.79–3.25 Å; Eu has 7 or 8 Cl at 2.79–3.26 Å; Mn has 4 or 5 Cl at 2.41–2.77 Å; Co has 4 Cl at 2.30–2.32 Å.
Volume 26.94 Å³/atom. Energy +8.7 meV/atom.

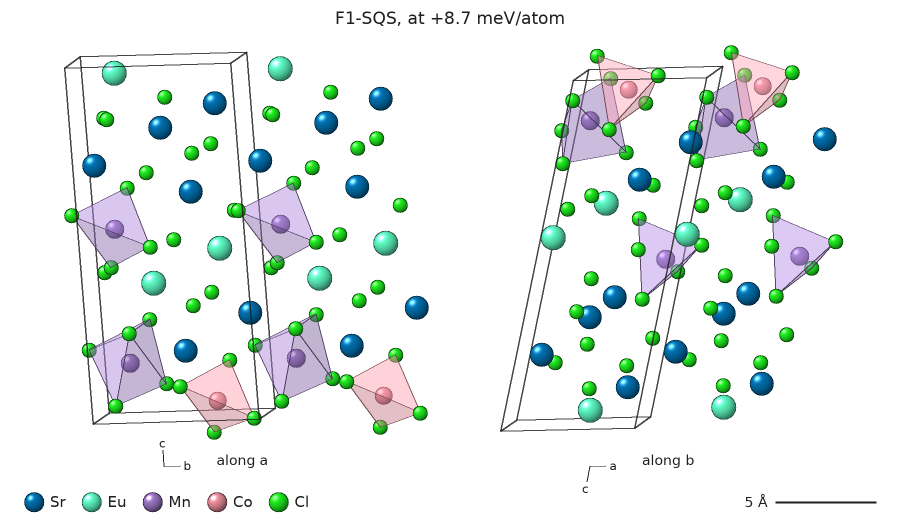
F1-SQS, at +8.7 meV/atom, seen along a (left) and along b (right), with its conventional cell outlined. Polyhedra are drawn round Mn and Co, and the bonds of Sr and Eu are left out.

## Framework F2

Framework F2 was taken from state S52. In its cell of 36 atoms, Mn, Co, Sr and Eu share sites, which gives 55440 arrangements. With the shared sites taken as alike it has space group P-1, and 2 symmetry operations map the cell on itself. 1166 distinct ones were relaxed. A lattice cluster expansion proposed most of them, by importance sampling, but every energy is the potential's own. In 558 the atoms left the framework as they relaxed.

At 300 K, kT = 0.02585 eV. For F2, the 10 largest terms g exp(−ΔE/kT), with ΔE in eV for the cell of 36 atoms above its lowest ordering, and g the number of arrangements that an ordering stands for:
41.64 × exp(−0.0429/0.02585) = 7.918
33.55 × exp(−0.0434/0.02585) = 6.266
31.27 × exp(−0.0456/0.02585) = 5.348
5.35 × exp(−0.0204/0.02585) = 2.426
2 × exp(−0.0000/0.02585) = 2
2 × exp(−0.0002/0.02585) = 1.983
2 × exp(−0.0006/0.02585) = 1.953
5.783 × exp(−0.0288/0.02585) = 1.896
2 × exp(−0.0019/0.02585) = 1.86
2 × exp(−0.0026/0.02585) = 1.807
The other 1156 orderings add 71.37.
Z = 104.8, so F = −kT ln Z = -0.1203 eV for the cell, or -3.34 meV/atom. The mean ΔE is 0.0369 eV, so S = ln Z + ⟨ΔE⟩/kT = 4.652 + 1.429 = 6.082 k for the cell, against ln 55440 = 10.923 k for a random arrangement.

At 900 K, kT = 0.07756 eV. For F2, the 10 largest terms g exp(−ΔE/kT), with ΔE in eV for the cell of 36 atoms above its lowest ordering, and g the number of arrangements that an ordering stands for:
41.64 × exp(−0.0429/0.07756) = 23.94
33.55 × exp(−0.0434/0.07756) = 19.18
31.27 × exp(−0.0456/0.07756) = 17.36
5.35 × exp(−0.0204/0.07756) = 4.11
5.783 × exp(−0.0288/0.07756) = 3.987
7.05 × exp(−0.0470/0.07756) = 3.845
5.353 × exp(−0.0356/0.07756) = 3.381
17.98 × exp(−0.1307/0.07756) = 3.335
82.67 × exp(−0.2558/0.07756) = 3.054
4.053 × exp(−0.0281/0.07756) = 2.822
The other 1156 orderings add 264.1.
Z = 349.1, so F = −kT ln Z = -0.4541 eV for the cell, or -12.61 meV/atom. The mean ΔE is 0.0684 eV, so S = ln Z + ⟨ΔE⟩/kT = 5.855 + 0.881 = 6.737 k for the cell, against ln 55440 = 10.923 k for a random arrangement.

For F2 against temperature: the mean energy and the free energy of the arrangements (meV/atom above the lowest state, without vibrations), their entropy and heat capacity (k per atom), the lowest ordering's share, and the Warren–Cowley parameters of nearest shared sites (Mn-Co, Mn-Sr, Mn-Eu, Co-Sr, Co-Eu, Sr-Eu), which are negative where unlike neighbours are commoner than by chance. Where the atoms' sizes differ much, that shell can miss the longer bonds, and since the parameters are normalised by the overall composition they can then pass their usual bounds. An ordering's symmetry copies count as arrangements here. A random arrangement's entropy is 0.303 k per atom.
100 K: E +0.3, F -0.7, S 0.118, C 0.079, lowest 11%, α -1.75 0.39 -0.27 0.51 -0.17 0.17; 85% has left the framework; 11% rests on samples worth 8 independent ones
200 K: E +0.8, F -1.9, S 0.159, C 0.034, lowest 3.6%, α -1.76 0.28 -0.04 0.37 0.05 -0.03; 62% has left the framework; 31% rests on samples worth 10 independent ones
300 K: E +1.0, F -3.3, S 0.169, C 0.020, lowest 1.9%, α -1.75 0.23 0.05 0.31 0.14 -0.10; 54% has left the framework; 37% rests on samples worth 10 independent ones
450 K: E +1.3, F -5.6, S 0.176, C 0.015, lowest 1.1%, α -1.73 0.20 0.11 0.28 0.19 -0.14; 49% has left the framework; 41% rests on samples worth 12 independent ones
600 K: E +1.4, F -7.9, S 0.180, C 0.014, lowest 0.8%, α -1.72 0.19 0.14 0.26 0.21 -0.15; 47% has left the framework; 43% rests on samples worth 13 independent ones
750 K: E +1.6, F -10.2, S 0.183, C 0.018, lowest 0.7%, α -1.69 0.18 0.15 0.26 0.21 -0.15; 45% has left the framework; 44% rests on samples worth 16 independent ones
900 K: E +1.9, F -12.6, S 0.187, C 0.025, lowest 0.6%, α -1.66 0.18 0.15 0.25 0.21 -0.15; 43% has left the framework; 46% rests on samples worth 18 independent ones
1050 K: E +2.3, F -15.0, S 0.192, C 0.034, lowest 0.5%, α -1.62 0.17 0.15 0.24 0.21 -0.15; 41% has left the framework; 48% rests on samples worth 21 independent ones
1200 K: E +2.8, F -17.6, S 0.197, C 0.046, lowest 0.4%, α -1.57 0.17 0.14 0.23 0.20 -0.15; 39% has left the framework; 50% rests on samples worth 25 independent ones
1500 K: E +4.3, F -22.8, S 0.209, C 0.066, lowest 0.3%, α -1.45 0.15 0.12 0.21 0.17 -0.14; 35% has left the framework; 54% rests on samples worth 37 independent ones
1800 K: E +6.1, F -28.4, S 0.223, C 0.078, lowest 0.3%, α -1.30 0.13 0.09 0.19 0.14 -0.12; 31% has left the framework; 60% rests on samples worth 52 independent ones

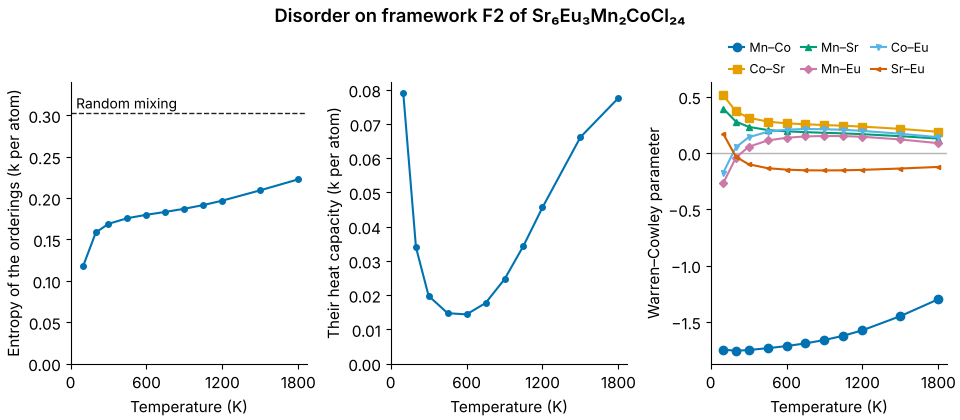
The orderings of framework F2 in equilibrium, without vibrations. Their entropy is 0.169 k per atom at 300 K and 0.187 at 900 K, against 0.303 for random mixing. A negative Warren–Cowley parameter means that unlike neighbours are commoner than by chance; up to 85% of the weight is on orderings that left the framework.

The lowest ordering of F2:
P1; a 6.855, b 8.473, c 18.150, α 82.7, β 79.1, γ 66.1
Sr 0.988 0.371 0.621
Sr 0.661 0.424 0.183
Sr 0.340 0.022 0.269
Sr 0.325 0.782 0.534
Sr 0.996 0.607 0.361
Sr 0.664 0.193 0.446
Eu 0.315 0.542 0.798
Eu 0.650 0.956 0.706
Eu 0.954 0.141 0.884
Mn 0.571 0.773 0.945
Mn 0.973 0.792 0.121
Co 0.300 0.281 0.033
Cl 0.166 0.901 0.008
Cl 0.114 0.190 0.135
Cl 0.729 0.237 0.755
Cl 0.124 0.374 0.932
Cl 0.916 0.298 0.317
Cl 0.741 0.492 0.489
Cl 0.761 0.664 0.058
Cl 0.747 0.696 0.237
Cl 0.573 0.655 0.667
Cl 0.363 0.870 0.829
Cl 0.578 0.908 0.401
Cl 0.408 0.071 0.579
Cl 0.245 0.482 0.491
Cl 0.070 0.673 0.664
Cl 0.213 0.761 0.220
Cl 0.089 0.891 0.403
Cl 0.879 0.801 0.846
Cl 0.591 0.066 0.974
Cl 0.904 0.081 0.576
Cl 0.216 0.267 0.751
Cl 0.681 0.079 0.154
Cl 0.405 0.326 0.313
Cl 0.601 0.485 0.912
Cl 0.317 0.499 0.091
Sr has 8 Cl at 2.91–3.26 Å; Eu has 8 Cl at 2.90–3.29 Å; Mn has 6 Cl at 2.50–2.67 Å; Co has 4 Cl at 2.27–2.28 Å.
Volume 26.26 Å³/atom. Energy 0.0 meV/atom.

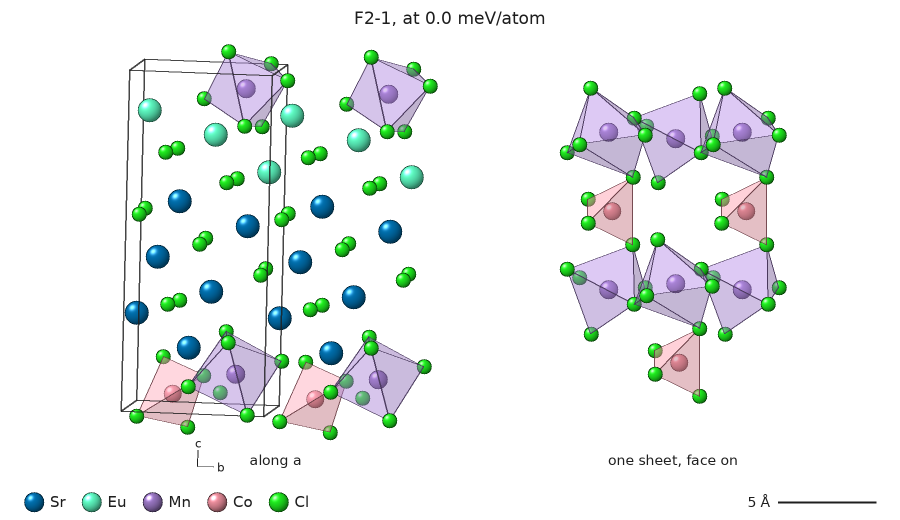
F2-1, at 0.0 meV/atom, seen along a (left) and as one sheet, face on (right), with its conventional cell outlined. Polyhedra are drawn round Mn and Co, and the bonds of Sr and Eu are left out.

The special quasirandom structure of F2, relaxed:
P1; a 6.817, b 8.248, c 18.821, α 82.0, β 81.3, γ 67.3
Sr 0.969 0.643 0.387
Sr 0.293 0.063 0.295
Sr 0.265 0.504 0.802
Sr 0.649 0.219 0.469
Sr 0.301 0.798 0.556
Sr 0.631 0.708 0.964
Eu 0.619 0.482 0.218
Eu 0.618 0.959 0.723
Eu 0.976 0.895 0.125
Mn 0.944 0.426 0.626
Mn 0.952 0.090 0.879
Co 0.273 0.320 0.053
Cl 0.248 0.069 0.023
Cl 0.330 0.889 0.851
Cl 0.711 0.784 0.243
Cl 0.397 0.648 0.096
Cl 0.557 0.620 0.691
Cl 0.717 0.529 0.516
Cl 0.402 0.454 0.950
Cl 0.682 0.222 0.794
Cl 0.880 0.359 0.346
Cl 0.981 0.176 0.192
Cl 0.924 0.137 0.606
Cl 0.053 0.931 0.434
Cl 0.222 0.475 0.519
Cl 0.392 0.347 0.341
Cl 0.195 0.260 0.720
Cl 0.510 0.015 0.583
Cl 0.479 0.218 0.151
Cl 0.788 0.993 0.992
Cl 0.555 0.923 0.415
Cl 0.208 0.761 0.265
Cl 0.891 0.801 0.840
Cl 0.016 0.689 0.666
Cl 0.943 0.550 0.081
Cl 0.952 0.377 0.898
Sr has 7 or 8 Cl at 2.81–3.31 Å; Eu has 7 or 8 Cl at 2.78–3.27 Å; Mn has 5 or 6 Cl at 2.43–2.78 Å; Co has 4 Cl at 2.30–2.35 Å.
Volume 26.70 Å³/atom. Energy +25.0 meV/atom.

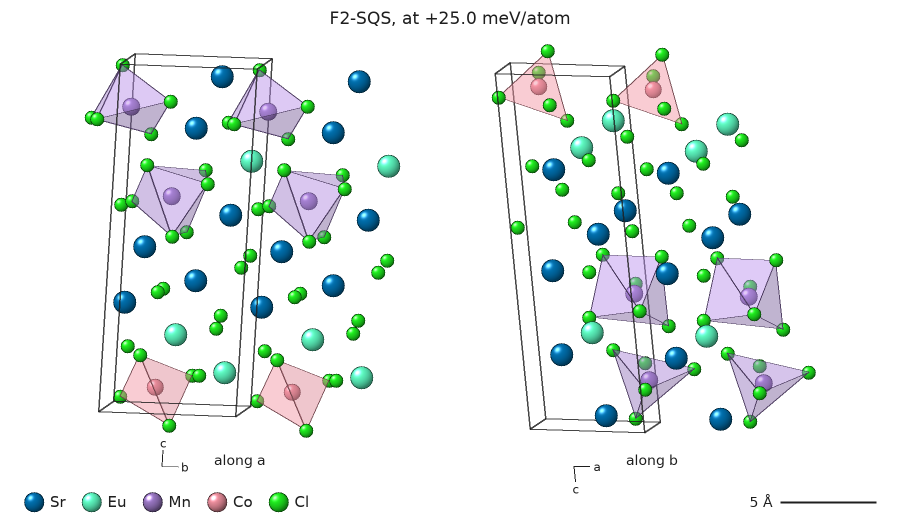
F2-SQS, at +25.0 meV/atom, seen along a (left) and along b (right), with its conventional cell outlined. Polyhedra are drawn round Mn and Co, and the bonds of Sr and Eu are left out.

## Framework F3

Framework F3 was taken from state S680. In its cell of 36 atoms, Mn, Co, Sr and Eu share sites, which gives 55440 arrangements. With the shared sites taken as alike it has space group P-43m, and 18 symmetry operations map the cell on itself. 705 distinct ones were relaxed. A lattice cluster expansion proposed most of them, by importance sampling, but every energy is the potential's own. In 78 the atoms left the framework as they relaxed.

At 300 K, kT = 0.02585 eV. For F3, the 10 largest terms g exp(−ΔE/kT), with ΔE in eV for the cell of 36 atoms above its lowest ordering, and g the number of arrangements that an ordering stands for:
18 × exp(−0.0060/0.02585) = 14.25
18 × exp(−0.0061/0.02585) = 14.23
18 × exp(−0.0066/0.02585) = 13.93
18 × exp(−0.0069/0.02585) = 13.76
18 × exp(−0.0072/0.02585) = 13.62
18 × exp(−0.0073/0.02585) = 13.57
18 × exp(−0.0098/0.02585) = 12.31
18 × exp(−0.0098/0.02585) = 12.31
18 × exp(−0.0099/0.02585) = 12.29
18 × exp(−0.0103/0.02585) = 12.09
The other 695 orderings add 520.1.
Z = 652.4, so F = −kT ln Z = -0.1675 eV for the cell, or -4.65 meV/atom. The mean ΔE is 0.0109 eV, so S = ln Z + ⟨ΔE⟩/kT = 6.481 + 0.422 = 6.903 k for the cell, against ln 55440 = 10.923 k for a random arrangement.

At 900 K, kT = 0.07756 eV. For F3, the 10 largest terms g exp(−ΔE/kT), with ΔE in eV for the cell of 36 atoms above its lowest ordering, and g the number of arrangements that an ordering stands for:
18 × exp(−0.0060/0.07756) = 16.65
18 × exp(−0.0061/0.07756) = 16.64
18 × exp(−0.0066/0.07756) = 16.53
18 × exp(−0.0069/0.07756) = 16.46
18 × exp(−0.0072/0.07756) = 16.4
18 × exp(−0.0073/0.07756) = 16.38
18 × exp(−0.0098/0.07756) = 15.86
18 × exp(−0.0098/0.07756) = 15.86
18 × exp(−0.0099/0.07756) = 15.85
18 × exp(−0.0103/0.07756) = 15.76
The other 695 orderings add 773.7.
Z = 936.1, so F = −kT ln Z = -0.5306 eV for the cell, or -14.74 meV/atom. The mean ΔE is 0.0370 eV, so S = ln Z + ⟨ΔE⟩/kT = 6.842 + 0.478 = 7.319 k for the cell, against ln 55440 = 10.923 k for a random arrangement.

For F3 against temperature: the mean energy and the free energy of the arrangements (meV/atom above the lowest state, without vibrations), their entropy and heat capacity (k per atom), the lowest ordering's share, and the Warren–Cowley parameters of nearest shared sites (Mn-Co, Mn-Sr, Mn-Eu, Co-Sr, Co-Eu, Sr-Eu), which are negative where unlike neighbours are commoner than by chance. Where the atoms' sizes differ much, that shell can miss the longer bonds, and since the parameters are normalised by the overall composition they can then pass their usual bounds. An ordering's symmetry copies count as arrangements here. A random arrangement's entropy is 0.303 k per atom.
100 K: E +7.0, F +5.4, S 0.189, C 0.007, lowest 1.0%, α 1.00 -0.33 -0.34 -0.34 -0.33 0.06
200 K: E +7.0, F +3.7, S 0.191, C 0.002, lowest 0.6%, α 1.00 -0.33 -0.33 -0.33 -0.33 0.03
300 K: E +7.0, F +2.1, S 0.192, C 0.001, lowest 0.5%, α 1.00 -0.33 -0.33 -0.33 -0.33 0.02
450 K: E +7.0, F -0.4, S 0.192, C 0.002, lowest 0.4%, α 1.00 -0.33 -0.33 -0.33 -0.33 0.01
600 K: E +7.1, F -2.9, S 0.194, C 0.010, lowest 0.4%, α 0.99 -0.33 -0.33 -0.33 -0.33 0.01
750 K: E +7.3, F -5.4, S 0.197, C 0.024, lowest 0.3%, α 0.97 -0.33 -0.33 -0.33 -0.33 0.01; 2.4% rests on samples worth 26 independent ones
900 K: E +7.8, F -8.0, S 0.203, C 0.042, lowest 0.3%, α 0.94 -0.32 -0.32 -0.32 -0.32 0.00; 5.7% rests on samples worth 30 independent ones
1050 K: E +8.4, F -10.7, S 0.211, C 0.058, lowest 0.3%, α 0.89 -0.30 -0.31 -0.31 -0.31 -0.01; 10% rests on samples worth 34 independent ones
1200 K: E +9.2, F -13.5, S 0.220, C 0.070, lowest 0.3%, α 0.83 -0.28 -0.29 -0.29 -0.30 -0.01; 16% rests on samples worth 39 independent ones
1500 K: E +11.2, F -19.4, S 0.236, C 0.078, lowest 0.2%, α 0.69 -0.24 -0.26 -0.26 -0.27 -0.03; 29% rests on samples worth 49 independent ones
1800 K: E +13.1, F -25.7, S 0.250, C 0.072, lowest 0.2%, α 0.57 -0.21 -0.23 -0.23 -0.25 -0.04; 39% rests on samples worth 60 independent ones

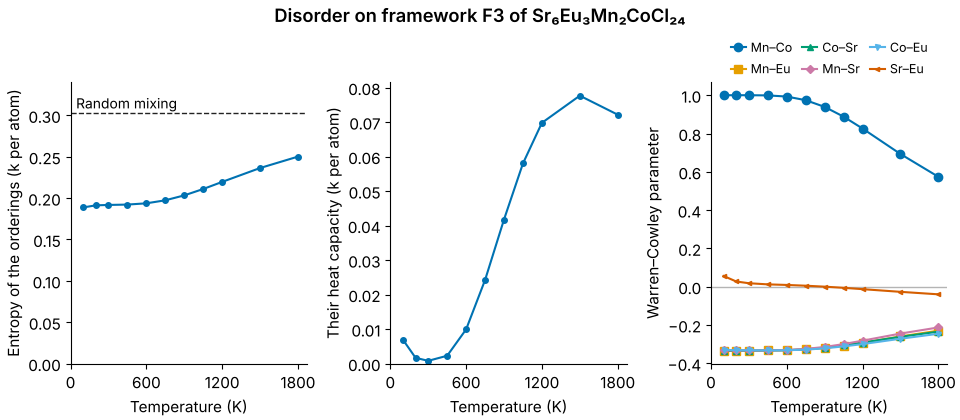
The orderings of framework F3 in equilibrium, without vibrations. Their entropy is 0.192 k per atom at 300 K and 0.203 at 900 K, against 0.303 for random mixing. A negative Warren–Cowley parameter means that unlike neighbours are commoner than by chance.

The lowest ordering of F3:
P3m1; a 9.701, b 9.701, c 11.892, α 90.0, β 90.0, γ 120.0
Sr 3d 0.333 0.166 0.833
Sr 3d 0.000 0.500 0.499
Eu 3d 0.667 0.834 0.165
Mn 1c 0.667 0.333 0.166
Mn 1a 0.000 0.000 0.498
Co 1b 0.333 0.667 0.833
Cl 1b 0.333 0.667 0.534
Cl 3d 0.071 0.536 0.767
Cl 3d 0.803 0.197 0.599
Cl 3d 0.730 0.865 0.932
Cl 3d 0.803 0.197 0.098
Cl 1b 0.333 0.667 0.030
Cl 1c 0.667 0.333 0.870
Cl 3d 0.061 0.530 0.263
Cl 3d 0.136 0.864 0.430
Cl 1c 0.667 0.333 0.370
Cl 1a 0.000 0.000 0.205
Cl 1a 0.000 0.000 0.702
Sr has 8 Cl at 2.83–3.25 Å; Eu has 8 Cl at 2.82–3.23 Å; Mn has 4 Cl at 2.43 Å; Co has 4 Cl at 2.34 Å.
Volume 26.92 Å³/atom. Energy +6.7 meV/atom.

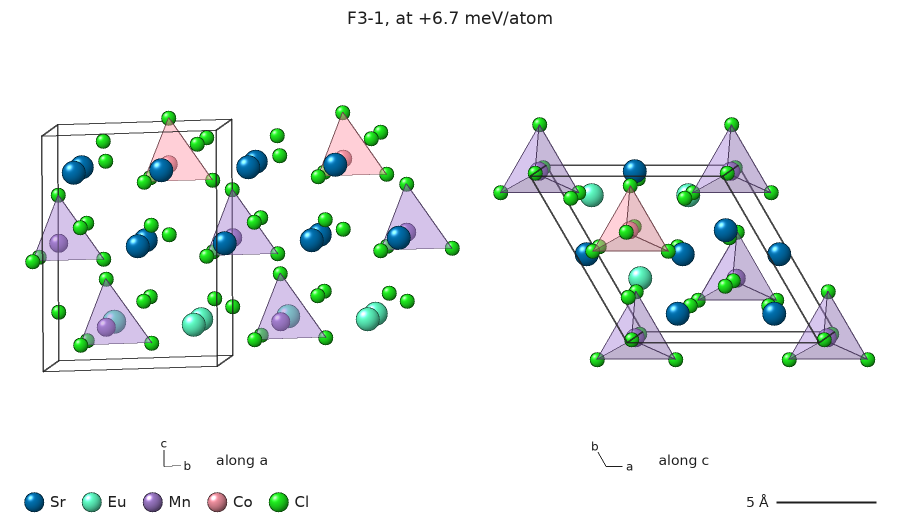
F3-1, at +6.7 meV/atom, seen along a (left) and along c (right), with its conventional cell outlined. Polyhedra are drawn round Mn and Co, and the bonds of Sr and Eu are left out.

The special quasirandom structure of F3, relaxed:
P1; a 9.276, b 9.558, c 12.639, α 89.5, β 89.2, γ 61.9
Sr 0.625 0.688 0.838
Sr 0.007 0.004 0.501
Sr 0.319 0.338 0.181
Sr 0.842 0.316 0.138
Sr 0.826 0.825 0.201
Sr 0.327 0.827 0.168
Eu 0.504 0.503 0.501
Eu 0.179 0.635 0.831
Eu 0.665 0.172 0.845
Mn 0.553 0.961 0.492
Mn 0.019 0.516 0.518
Co 0.184 0.163 0.722
Cl 0.272 0.408 0.419
Cl 0.501 0.019 0.300
Cl 0.324 0.798 0.396
Cl 0.140 0.676 0.106
Cl 0.308 0.811 0.925
Cl 0.191 0.143 0.092
Cl 0.537 0.465 0.253
Cl 0.354 0.363 0.951
Cl 0.651 0.707 0.076
Cl 0.811 0.366 0.917
Cl 0.690 0.114 0.074
Cl 0.434 0.049 0.794
Cl 0.649 0.141 0.561
Cl 0.511 0.473 0.732
Cl 0.839 0.826 0.855
Cl 0.606 0.734 0.604
Cl 0.001 0.066 0.733
Cl 0.151 0.692 0.606
Cl 0.044 0.437 0.715
Cl 0.864 0.367 0.488
Cl 0.971 0.485 0.249
Cl 0.858 0.781 0.433
Cl 0.259 0.108 0.546
Cl 0.961 0.035 0.275
Sr has 6 to 8 Cl at 2.81–3.36 Å (uncounted ones from 3.38); Eu has 6 to 8 Cl at 2.77–3.17 Å; Mn has 5 Cl at 2.41–2.75 Å; Co has 4 Cl at 2.25–2.31 Å.
Volume 27.45 Å³/atom. Energy +36.4 meV/atom.

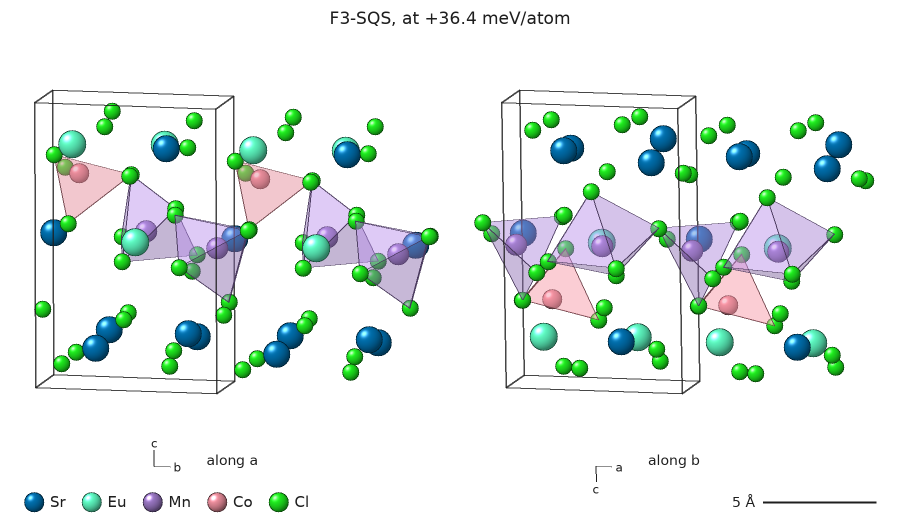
F3-SQS, at +36.4 meV/atom, seen along a (left) and along b (right), with its conventional cell outlined. Polyhedra are drawn round Mn and Co, and the bonds of Sr and Eu are left out.

## Framework F4

Framework F4 was taken from state S2138. In its cell of 36 atoms, Mn, Co, Sr and Eu share sites, which gives 55440 arrangements. With the shared sites taken as alike it has space group Pm, and 2 symmetry operations map the cell on itself. 1518 distinct ones were relaxed. A lattice cluster expansion proposed most of them, by importance sampling, but every energy is the potential's own. In 728 the atoms left the framework as they relaxed.

At 300 K, kT = 0.02585 eV. For F4, the 10 largest terms g exp(−ΔE/kT), with ΔE in eV for the cell of 36 atoms above its lowest ordering, and g the number of arrangements that an ordering stands for:
1 × exp(−0.0000/0.02585) = 1
1 × exp(−0.0037/0.02585) = 0.8664
1 × exp(−0.0107/0.02585) = 0.6622
1 × exp(−0.0115/0.02585) = 0.6404
1 × exp(−0.0145/0.02585) = 0.5697
1 × exp(−0.0175/0.02585) = 0.509
1 × exp(−0.0192/0.02585) = 0.4754
1 × exp(−0.0194/0.02585) = 0.4728
1 × exp(−0.0234/0.02585) = 0.405
1 × exp(−0.0243/0.02585) = 0.3901
The other 1508 orderings add 16.11.
Z = 22.1, so F = −kT ln Z = -0.0800 eV for the cell, or -2.22 meV/atom. The mean ΔE is 0.0418 eV, so S = ln Z + ⟨ΔE⟩/kT = 3.096 + 1.616 = 4.712 k for the cell, against ln 55440 = 10.923 k for a random arrangement.

At 900 K, kT = 0.07756 eV. For F4, the 10 largest terms g exp(−ΔE/kT), with ΔE in eV for the cell of 36 atoms above its lowest ordering, and g the number of arrangements that an ordering stands for:
15.77 × exp(−0.1551/0.07756) = 2.134
14.57 × exp(−0.1526/0.07756) = 2.037
14.3 × exp(−0.1766/0.07756) = 1.468
19.92 × exp(−0.2039/0.07756) = 1.437
14.37 × exp(−0.1853/0.07756) = 1.318
1 × exp(−0.0000/0.07756) = 1
1 × exp(−0.0037/0.07756) = 0.9533
9.475 × exp(−0.1843/0.07756) = 0.8799
1 × exp(−0.0107/0.07756) = 0.8716
1 × exp(−0.0115/0.07756) = 0.862
The other 1508 orderings add 106.7.
Z = 119.7, so F = −kT ln Z = -0.3711 eV for the cell, or -10.31 meV/atom. The mean ΔE is 0.1327 eV, so S = ln Z + ⟨ΔE⟩/kT = 4.785 + 1.711 = 6.496 k for the cell, against ln 55440 = 10.923 k for a random arrangement.

For F4 against temperature: the mean energy and the free energy of the arrangements (meV/atom above the lowest state, without vibrations), their entropy and heat capacity (k per atom), the lowest ordering's share, and the Warren–Cowley parameters of nearest shared sites (Mn-Co, Mn-Sr, Mn-Eu, Co-Sr, Co-Eu, Sr-Eu), which are negative where unlike neighbours are commoner than by chance. Where the atoms' sizes differ much, that shell can miss the longer bonds, and since the parameters are normalised by the overall composition they can then pass their usual bounds. An ordering's symmetry copies count as arrangements here. A random arrangement's entropy is 0.303 k per atom.
100 K: E +16.5, F +15.9, S 0.074, C 0.070, lowest 29%, α -0.51 0.21 0.55 0.50 0.35 0.26; 83% has left the framework
200 K: E +17.0, F +15.0, S 0.116, C 0.044, lowest 9.0%, α -0.46 0.26 0.49 0.38 0.42 0.11; 80% has left the framework; 1.2% rests on samples worth 5 independent ones
300 K: E +17.3, F +13.9, S 0.131, C 0.031, lowest 4.5%, α -0.44 0.29 0.46 0.35 0.40 0.05; 80% has left the framework; 2.9% rests on samples worth 10 independent ones
450 K: E +17.8, F +12.2, S 0.144, C 0.037, lowest 2.4%, α -0.47 0.30 0.43 0.34 0.38 0.02; 76% has left the framework; 8.0% rests on samples worth 24 independent ones
600 K: E +18.3, F +10.2, S 0.157, C 0.049, lowest 1.6%, α -0.53 0.30 0.41 0.34 0.38 0.01; 70% has left the framework; 16% rests on samples worth 34 independent ones
750 K: E +19.0, F +8.1, S 0.169, C 0.060, lowest 1.1%, α -0.57 0.29 0.40 0.33 0.38 0.00; 62% has left the framework; 24% rests on samples worth 44 independent ones
900 K: E +19.9, F +5.9, S 0.180, C 0.070, lowest 0.8%, α -0.60 0.28 0.38 0.32 0.38 0.01; 54% has left the framework; 33% rests on samples worth 56 independent ones
1050 K: E +20.8, F +3.5, S 0.192, C 0.077, lowest 0.6%, α -0.59 0.27 0.36 0.31 0.38 0.01; 47% has left the framework; 41% rests on samples worth 69 independent ones
1200 K: E +21.8, F +0.9, S 0.202, C 0.080, lowest 0.5%, α -0.56 0.25 0.35 0.29 0.37 0.01; 41% has left the framework; 48% rests on samples worth 82 independent ones
1500 K: E +23.9, F -4.6, S 0.220, C 0.076, lowest 0.3%, α -0.47 0.23 0.32 0.26 0.34 0.02; 31% has left the framework; 59% rests on samples worth 103 independent ones
1800 K: E +25.7, F -10.4, S 0.233, C 0.066, lowest 0.2%, α -0.38 0.21 0.29 0.24 0.32 0.02; 24% has left the framework; 68% rests on samples worth 115 independent ones

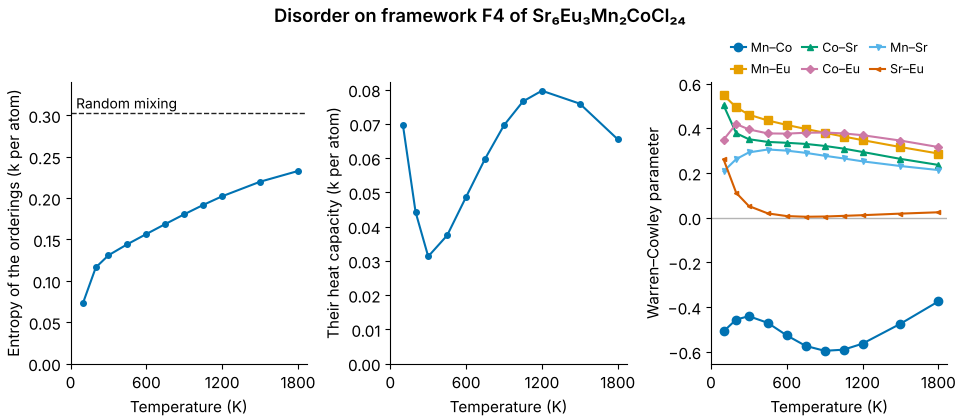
The orderings of framework F4 in equilibrium, without vibrations. Their entropy is 0.131 k per atom at 300 K and 0.180 at 900 K, against 0.303 for random mixing. A negative Warren–Cowley parameter means that unlike neighbours are commoner than by chance; up to 83% of the weight is on orderings that left the framework.

The lowest ordering of F4:
P1; a 4.548, b 8.805, c 22.886, α 97.6, β 90.0, γ 90.0
Sr 0.866 0.499 0.998
Sr 0.863 0.720 0.829
Sr 0.863 0.383 0.665
Sr 0.365 0.219 0.832
Sr 0.867 0.893 0.158
Sr 0.366 0.004 0.995
Eu 0.364 0.100 0.504
Eu 0.864 0.601 0.499
Eu 0.363 0.887 0.666
Mn 0.369 0.380 0.153
Mn 0.365 0.365 0.324
Co 0.864 0.029 0.355
Cl 0.863 0.687 0.631
Cl 0.363 0.405 0.577
Cl 0.366 0.516 0.911
Cl 0.863 0.973 0.756
Cl 0.367 0.124 0.186
Cl 0.367 0.765 0.081
Cl 0.863 0.076 0.594
Cl 0.864 0.275 0.465
Cl 0.864 0.894 0.438
Cl 0.865 0.795 0.960
Cl 0.867 0.090 0.071
Cl 0.865 0.195 0.924
Cl 0.865 0.261 0.301
Cl 0.363 0.214 0.703
Cl 0.363 0.635 0.742
Cl 0.364 0.104 0.372
Cl 0.867 0.846 0.277
Cl 0.364 0.795 0.538
Cl 0.367 0.527 0.249
Cl 0.363 0.916 0.867
Cl 0.868 0.510 0.135
Cl 0.367 0.341 0.041
Cl 0.865 0.392 0.797
Cl 0.364 0.543 0.413
Sr has 7 or 9 Cl at 2.80–3.45 Å (uncounted ones from 3.49); Eu has 7 or 9 Cl at 2.87–3.37 Å; Mn has 5 Cl at 2.38–2.66 Å; Co has 5 Cl at 2.25–2.53 Å.
Volume 25.23 Å³/atom. Energy +16.2 meV/atom.

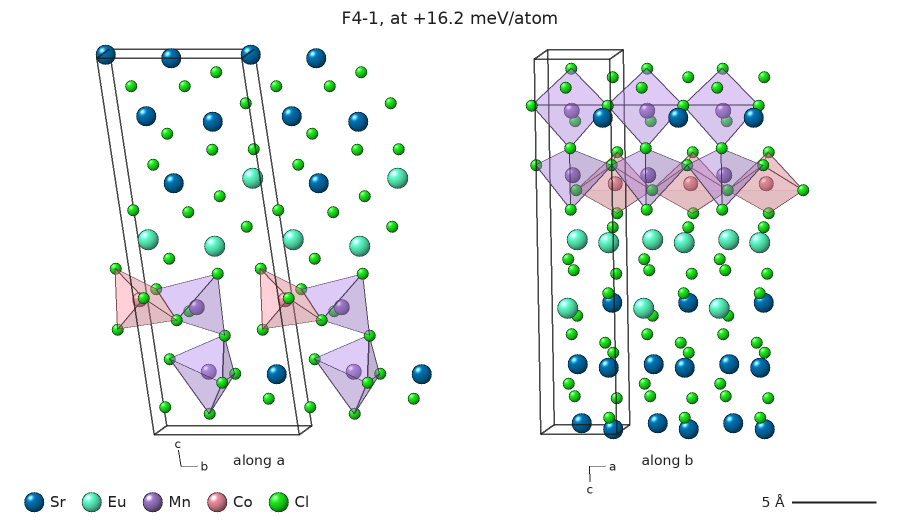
F4-1, at +16.2 meV/atom, seen along a (left) and along b (right), with its conventional cell outlined. Polyhedra are drawn round Mn and Co, and the bonds of Sr and Eu are left out.

The special quasirandom structure of F4, relaxed:
P1; a 4.563, b 8.511, c 23.071, α 90.3, β 90.4, γ 90.4
Sr 0.855 0.613 0.011
Sr 0.866 0.277 0.167
Sr 0.365 0.753 0.494
Sr 0.867 0.553 0.334
Sr 0.363 0.797 0.170
Sr 0.851 0.320 0.832
Eu 0.354 0.823 0.839
Eu 0.361 0.062 0.334
Eu 0.842 0.021 0.674
Mn 0.345 0.478 0.677
Mn 0.356 0.129 0.005
Co 0.058 0.212 0.526
Cl 0.866 0.231 0.365
Cl 0.371 0.507 0.412
Cl 0.357 0.521 0.083
Cl 0.866 0.997 0.236
Cl 0.351 0.101 0.758
Cl 0.356 0.310 0.920
Cl 0.869 0.828 0.412
Cl 0.902 0.465 0.533
Cl 0.874 0.955 0.553
Cl 0.858 0.250 0.024
Cl 0.856 0.016 0.878
Cl 0.860 0.852 0.092
Cl 0.855 0.780 0.754
Cl 0.367 0.746 0.296
Cl 0.367 0.323 0.251
Cl 0.377 0.726 0.630
Cl 0.845 0.372 0.696
Cl 0.386 0.108 0.464
Cl 0.351 0.501 0.786
Cl 0.362 0.119 0.116
Cl 0.855 0.622 0.889
Cl 0.357 0.852 0.976
Cl 0.863 0.593 0.202
Cl 0.343 0.214 0.614
Sr has 7 to 9 Cl at 2.76–3.35 Å (uncounted ones from 3.38); Eu has 7 or 9 Cl at 2.76–3.29 Å; Mn has 5 Cl at 2.38–2.67 Å; Co has 4 Cl at 2.25–2.42 Å.
Volume 24.89 Å³/atom. Energy +41.1 meV/atom.

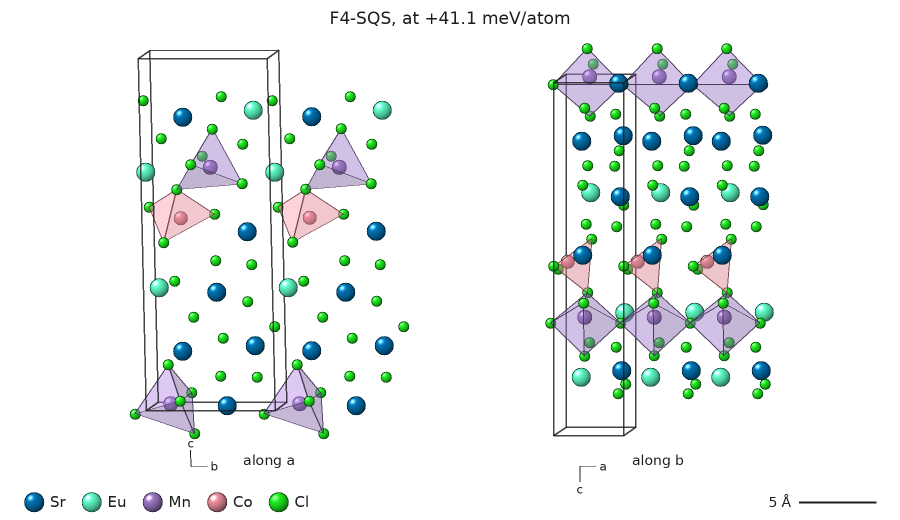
F4-SQS, at +41.1 meV/atom, seen along a (left) and along b (right), with its conventional cell outlined. Polyhedra are drawn round Mn and Co, and the bonds of Sr and Eu are left out.

## Competing phases

99 phases of these elements were relaxed in the same potential. They are known or predicted structures, some with an element swapped. The lowest mixture of them with the composition Sr6Eu3Mn2CoCl24, by shares of the atoms, with formation energies in eV per atom:
0.1667 of MnCl2 (R-3m), -1.5987
0.2500 of EuCl2 (Pnma), -2.7551
0.0833 of CoCl2 (P-3m1), -1.0011
0.5000 of SrCl2 (Fm-3m), -2.7948
The mixture's formation energy is -2.4360 and that of the lowest state of Sr6Eu3Mn2CoCl24 is -2.4092 eV per atom, so the crystal lies 26.8 meV/atom above the mixture at 0 K, without zero-point energy. At 0 K in this potential, Sr6Eu3Mn2CoCl24 is unstable against decomposition into MnCl2, EuCl2, CoCl2 and SrCl2. A competing phase that the list lacks would raise that height.

Other phases, with the space group that each started in, its formation energy in eV per atom and its height in meV per atom above that mixture's plane, which isn't unique, as the mixture has fewer phases than elements:
Co (P63/mmc) 0.000, 0
CoCl2 (R-3m) -1.001, 0
MnCl2 (P-3m1) -1.598, +1
MnCl2 (Fd-3m) -1.597, +2
Sr4EuCl10 (R-3m) -2.784, +3
EuCl2 (P4/n) -2.752, +3
Sr4EuCl10 (I4/mmm) -2.784, +3
Co (P63/mmc) 0.003, +3
EuCl2 (Fm-3m) -2.748, +7
SrCl2 (Pnma) -2.788, +7
SrCl2 (P4/n) -2.788, +7
Sr2MnCl6 (P21/c) -2.389, +7
SrEuCl4 (P4/mmm) -2.767, +8
Co (Fm-3m) 0.009, +9
SrMn2Cl6 (P-31m) -1.985, +12
SrCl2 (Pbca) -2.780, +14
EuCl2 (Pbca) -2.740, +16
SrMnCl4 (I41/a) -2.178, +19
Eu6Cl13 (C2/c) -2.656, +33
SrMn5Cl12 (C2/m) -1.758, +40
CoCl2 (P-3m1) -0.959, +42
Sr8Eu7Cl34 (I4/m) -2.609, +63
Eu2Cl5 (C2/c) -2.483, +93
EuCl3 (Pm) -2.299, +143
EuCl3 (Cmcm) -2.284, +157
Sr6Cl13 (C2/c) -2.565, +162
EuCl3 (C2/m) -2.230, +212
MnCo8 (I4/mmm) 0.018, +217
EuCo13 (Fm-3c) 0.009, +385
CoCl3 (C2/m) -0.730, +396
CoCl3 (P312) -0.729, +398
CoCl3 (Fddd) -0.727, +399
MnCl3 (R-3) -1.158, +416
MnCl3 (C2/m) -1.158, +417
MnCl3 (P312) -1.157, +417
SrMnCl6 (C2/c) -1.592, +431
MnCl3 (P3212) -1.137, +437
EuCl4 (C2/m) -1.762, +492
Eu2Co17 (R-3m) -0.010, +544
Eu2Co17 (P63/mmc) -0.008, +546
Eu2Cl3 (C2/m) -2.349, +657
SrCl4 (P-1) -1.581, +697
MnCl4 (Pbca) -0.839, +721
Eu2Mn2Co15 (P63/mmc) -0.015, +727
MnCl4 (Cmmm) -0.776, +784
MnCo (Pm-3m) -0.096, +800
MnCl4 (P-1) -0.685, +875
MnCl4 (P2/c) -0.663, +896
EuCo5 (P6/mmm) 0.020, +897
Mn9Co7 (Pm-3m) -0.093, +915
Mn4Co3 (R-3) -0.092, +933
SrCl6 (Fddd) -1.019, +1037
Mn5Co2 (C2/c) 0.036, +1316
Mn3Co (P4/mmm) -0.022, +1322
Mn13Co3 (P4/mmm) -0.003, +1454
EuCl (R-3m) -1.890, +1491
Cl2 (Cmce) 0.000, +1502
Mn5Co (Cmmm) 0.028, +1522
Cl2 (P42/ncm) 0.080, +1582
Mn7Co (Im-3m) 0.027, +1596
Mn (I-43m) 0.000, +1793
Mn (P4132) 0.033, +1825
Mn (Fm-3m) 0.045, +1838
Eu6Mn23 (Fm-3m) 0.164, +2674
EuCo (R-3m) 0.058, +2689
Eu (P63/mmc) 0.000, +5262
Eu (Cmcm) 0.000, +5262
Eu (Fm-3m) 0.003, +5265
SrEu3 (P63/mmc) 0.017, +5308
SrEu3 (I4/mmm) 0.024, +5316
SrEu3 (Pm-3m) 0.024, +5316
SrEu2 (I4/mmm) 0.017, +5319
SrEu (P-6m2) 0.017, +5339
SrEu (Cmmm) 0.023, +5345
SrEu (Pm-3m) 0.030, +5352
Sr4Eu (P4/nmm) 0.004, +5361
Sr4Eu (R-3m) 0.007, +5364
Sr3Eu (I4/mmm) 0.018, +5369
Sr3Eu (Pm-3m) 0.018, +5370
Sr3Eu (Fm-3m) 0.020, +5371
Sr5Eu (Cmmm) 0.012, +5373
Sr9Eu (P4/mmm) 0.004, +5373
Sr6Eu (C2/m) 0.010, +5374
Sr8Eu (I4/mmm) 0.009, +5376
Sr (Fm-3m) 0.000, +5381
Sr (P63/mmc) 0.002, +5383
Sr (P63/mmc) 0.004, +5385
Sr (Im-3m) 0.014, +5395

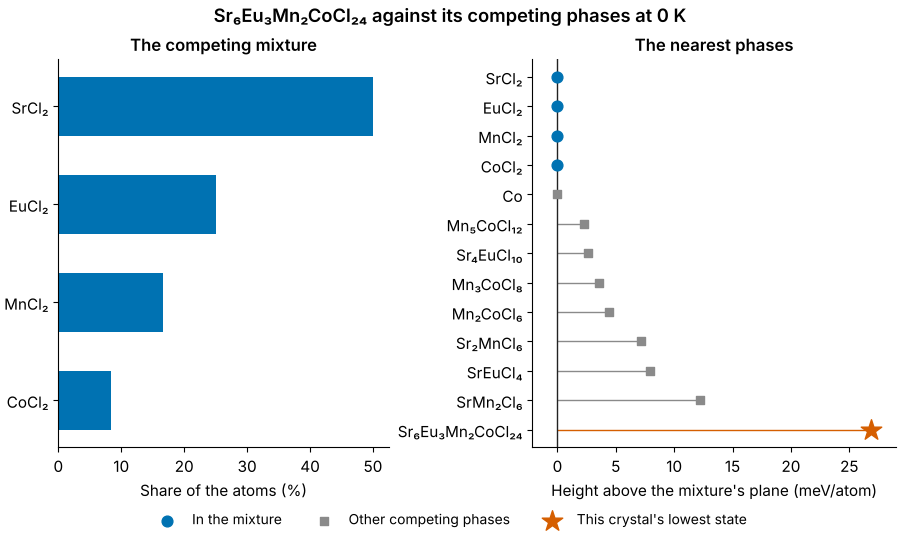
At 0 K the lowest state of Sr6Eu3Mn2CoCl24 lies 26.8 meV/atom above the lowest mixture of the competing phases that were tried, which by shares of the atoms is 50% SrCl2, 25% EuCl2, 17% MnCl2 and 8.3% CoCl2. On the right, the lowest form of each nearby phase is set against a plane through the mixture's energies. With fewer phases than elements that plane isn't unique, so the other phases' heights depend on its choice.

